# Permittivity and Born charges: NiH2BrN, polymorph S53

The nominal charges in NiH2BrN are Ni +2, H +1, Br -1 and N -3.

## The electrons' response

A steady field polarises the electrons while the nuclei stay where they are. Density-functional perturbation theory gives that response, local fields included, here in HSE06 in our DFT code, starting from a mesh of 3×3×3 k-points. The cell is the one that was relaxed for the vibrations, in r²SCAN+rVV10 with a Hubbard U of 4.32 eV on Ni, and the axes are its Cartesian ones. The gap in this run is 2.79 eV.

It printed the following, with the sites numbered from 0 in the order H1, H2, H3, H4, H5, H6, H7, H8, N1, N2, N3, N4, Ni1, Ni2, Ni3, Ni4, Br1, Br2, Br3, Br4.

```
  ε∞ (high-frequency dielectric tensor):
        3.880656     0.000000     0.000000
        0.000000     3.880656     0.000000
        0.000000     0.000000     3.844430
  Born effective charges Z* (e; rows j = field, columns β = displacement):
    site 0:
         0.25313   -0.00080    0.06363
        -0.00080    0.25313    0.06363
         0.02398    0.02398    0.22807
    site 1:
         0.25313   -0.00080   -0.06363
        -0.00080    0.25313   -0.06363
        -0.02398   -0.02398    0.22807
    site 2:
         0.25313    0.00080    0.06363
         0.00080    0.25313   -0.06363
         0.02398   -0.02398    0.22807
    site 3:
         0.25313   -0.00080   -0.06363
        -0.00080    0.25313   -0.06363
        -0.02398   -0.02398    0.22807
    site 4:
         0.25313    0.00080   -0.06363
         0.00080    0.25313    0.06363
        -0.02398    0.02398    0.22807
    site 5:
         0.25313   -0.00080    0.06363
        -0.00080    0.25313    0.06363
         0.02398    0.02398    0.22807
    site 6:
         0.25313    0.00080    0.06363
         0.00080    0.25313   -0.06363
         0.02398   -0.02398    0.22807
    site 7:
         0.25313    0.00080   -0.06363
         0.00080    0.25313    0.06363
        -0.02398    0.02398    0.22807
    site 8:
        -1.28683   -0.19208    0.00000
        -0.19208   -1.28683    0.00000
         0.00000    0.00000   -0.87939
    site 9:
        -1.28683    0.19208    0.00000
         0.19208   -1.28683    0.00000
         0.00000    0.00000   -0.87939
    site 10:
        -1.28683   -0.19208    0.00000
        -0.19208   -1.28683    0.00000
         0.00000    0.00000   -0.87939
    site 11:
        -1.28683    0.19208    0.00000
         0.19208   -1.28683    0.00000
         0.00000    0.00000   -0.87939
    site 12:
         1.49540   -0.00000    0.00000
        -0.00000    2.30129    0.00000
         0.00000    0.00000    1.81315
    site 13:
         1.49540   -0.00000    0.00000
        -0.00000    2.30129    0.00000
         0.00000    0.00000    1.81315
    site 14:
         2.30129    0.00000    0.00000
         0.00000    1.49540    0.00000
         0.00000    0.00000    1.81315
    site 15:
         2.30129    0.00000    0.00000
         0.00000    1.49540    0.00000
         0.00000    0.00000    1.81315
    site 16:
        -0.97387   -0.00000    0.00000
        -0.00000   -0.97387    0.00000
         0.00000    0.00000   -1.65381
    site 17:
        -1.26166   -0.00000    0.00000
        -0.00000   -1.26166    0.00000
         0.00000    0.00000   -1.12598
    site 18:
        -0.97387   -0.00000    0.00000
        -0.00000   -0.97387    0.00000
         0.00000    0.00000   -1.65381
    site 19:
        -1.26166   -0.00000    0.00000
        -0.00000   -1.26166    0.00000
         0.00000    0.00000   -1.12598
  Z* charge neutrality: 5.700e-5 e pre-enforcement
```

The principal values of the electronic permittivity ε∞ are 3.844, 3.881 and 3.881, with a mean of 3.869. Their square roots, 1.961, 1.970 and 1.970, are the refractive indices well below the gap and above the vibrations.

The log of the vibrations tells of the spins and the U.

With spin, this code has no perturbation theory for an electric field in r²SCAN, so that is in the hybrid HSE06, without a U, on the same structure and in the same spin order.

## Born charges

A Born charge Z*(αβ) is the dipole along α that appears for each Å that the atom moves along β, which is also the force along β in a field along α. The charges have to sum to zero over the cell. Our DFT code's raw ones missed that by 5.7e-05 e, which it took off itself. The printed tensors come to the following in e, for one atom of each site:

| Site | Atoms | Mean | Principal values of the symmetric part |
| --- | --- | --- | --- |
| H1 | 8 | 0.245 | 0.18 0.25 0.30 |
| N1 | 4 | -1.151 | -1.48 -1.09 -0.88 |
| Ni1 | 4 | 1.870 | 1.50 1.81 2.30 |
| Br1 | 2 | -1.201 | -1.65 -0.97 -0.97 |
| Br2 | 2 | -1.216 | -1.26 -1.26 -1.13 |

The mean Born charges are +0.24 on H (nominally +1), -1.15 on N (nominally -3), +1.87 on Ni (nominally +2) and -1.21 on Br (nominally -1). A Born charge differs from the ion's own charge because electrons shift along the bonds as their lengths change. The nominal charges are only those assumed for the formula, and needn't be the ions' own.

## The lattice's part

In a slow field the ions move too, along the modes that were calculated for the vibrations at Γ. A mode with the mass-weighted eigenvector e has the dipole p(α) = Σ Z*(αβ) e(β)/√m, summed over the atoms, and adds 4π(e²/4πε₀) p(α) p(β)/(V ω²) to the permittivity, where e²/4πε₀ = 14.400 eV Å.

For the mode that adds most, at 93 cm⁻¹ (Eu), |p|² is 0.15898 e²/amu, summed over its partners, ω² is 0.03162 eV/Å²/amu and V is 255.45 Å³. So it adds 4π × 14.400 × 0.15898/(255.45 × 0.03162) = 3.562 to the trace, or 1.187 to the mean. All the real modes that carry a dipole follow.

| cm⁻¹ | Symmetry | Dipole p (e/√amu) | Δε xx | yy | zz | yz | xz | xy | Mean |
| --- | --- | --- | --- | --- | --- | --- | --- | --- | --- |
| 92.7 | Eu | -0.1826 -0.2148 0.0000; -0.2148 0.1826 0.0000 | 1.781 | 1.781 | 0.000 | 0.000 | 0.000 | 0.000 | 1.187 |
| 98.7 | A2u | 0.0000 0.0000 -0.1636 | 0.000 | 0.000 | 0.530 | 0.000 | 0.000 | 0.000 | 0.177 |
| 129.5 | Eu | 0.2940 -0.2313 0.0000; 0.2313 0.2940 0.0000 | 1.607 | 1.607 | 0.000 | 0.000 | 0.000 | 0.000 | 1.071 |
| 134.3 | A2u | 0.0000 0.0000 0.4697 | 0.000 | 0.000 | 2.356 | 0.000 | 0.000 | 0.000 | 0.785 |
| 169.5 | Eu | 0.0219 0.0043 0.0000; 0.0043 -0.0219 0.0000 | 0.003 | 0.003 | 0.000 | 0.000 | 0.000 | 0.000 | 0.002 |
| 192.2 | A2u | 0.0000 0.0000 -0.0797 | 0.000 | 0.000 | 0.033 | 0.000 | 0.000 | 0.000 | 0.011 |
| 476.1 | Eu | -0.0268 -0.0372 0.0000; -0.0372 0.0268 0.0000 | 0.002 | 0.002 | 0.000 | 0.000 | 0.000 | 0.000 | 0.001 |
| 561.8 | Eu | 0.4481 -0.0180 0.0000; 0.0180 0.4481 0.0000 | 0.123 | 0.123 | 0.000 | 0.000 | 0.000 | 0.000 | 0.082 |
| 604.7 | A2u | 0.0000 0.0000 0.5125 | 0.000 | 0.000 | 0.138 | 0.000 | 0.000 | 0.000 | 0.046 |
| 886.8 | Eu | 0.4140 0.5888 0.0000; 0.5888 -0.4140 0.0000 | 0.127 | 0.127 | 0.000 | 0.000 | 0.000 | 0.000 | 0.085 |
| 1553.9 | Eu | 0.3744 0.0019 0.0000; -0.0019 0.3744 0.0000 | 0.011 | 0.011 | 0.000 | 0.000 | 0.000 | 0.000 | 0.007 |
| 3456.7 | Eu | 0.4551 -0.2361 0.0000; 0.2361 0.4551 0.0000 | 0.004 | 0.004 | 0.000 | 0.000 | 0.000 | 0.000 | 0.003 |
| 3523.7 | A2u | 0.0000 0.0000 0.6712 | 0.000 | 0.000 | 0.007 | 0.000 | 0.000 | 0.000 | 0.002 |

With ε∞, the static permittivity is:

```
7.539  0.000  0.000
0.000  7.539  0.000
0.000  0.000  6.909
```

Its principal values are 6.91, 7.54 and 7.54, with a mean of 7.33, of which the lattice gives 47%. It is the value at fixed cell shape, harmonic and at 0 K.

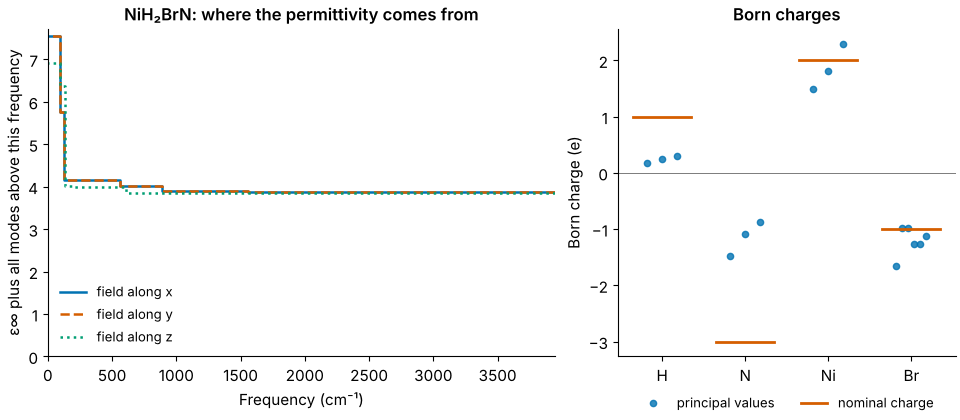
Left: the diagonal entries of the permittivity of polymorph S53 of NiH2BrN, as ε∞ plus what each real polar mode adds, summed from the highest mode down, so that they reach the static values at zero frequency. Right: the three principal values of the Born charge of each site, by element.

## Longitudinal modes

A long longitudinal wave of polarisation carries its own field, which stiffens it. For a wave along the unit vector q, the dynamical matrix gains 4π(e²/4πε₀) (q·p)(q·p)′/(V q·ε∞·q) between any two polar modes. The table has the polar modes' frequencies in cm⁻¹, in order, without that field and for waves along each axis. A row needn't be one mode throughout, since the field mixes them.

| No field | q along x | q along y | q along z |
| --- | --- | --- | --- |
| 92.7 | 92.7 | 92.7 | 92.7 |
| 92.7 | 98.7 | 98.7 | 92.7 |
| 98.7 | 102.1 | 102.1 | 101.4 |
| 129.5 | 129.5 | 129.5 | 129.5 |
| 129.5 | 134.3 | 134.3 | 129.5 |
| 134.3 | 158.3 | 158.3 | 169.5 |
| 169.5 | 169.5 | 169.5 | 169.5 |
| 169.5 | 169.7 | 169.7 | 170.2 |
| 192.2 | 192.2 | 192.2 | 194.1 |
| 476.1 | 476.1 | 476.1 | 476.1 |
| 476.1 | 476.2 | 476.2 | 476.1 |
| 561.8 | 561.8 | 561.8 | 561.8 |
| 561.8 | 570.4 | 570.4 | 561.8 |
| 604.7 | 604.7 | 604.7 | 615.9 |
| 886.8 | 886.8 | 886.8 | 886.8 |
| 886.8 | 901.6 | 901.6 | 886.8 |
| 1553.9 | 1553.9 | 1553.9 | 1553.9 |
| 1553.9 | 1556.2 | 1556.2 | 1553.9 |
| 3456.7 | 3456.7 | 3456.7 | 3456.7 |
| 3456.7 | 3458.6 | 3458.6 | 3456.7 |
| 3523.7 | 3523.7 | 3523.7 | 3526.9 |

The Lyddane–Sachs–Teller relation checks the bookkeeping: the product of the squared frequencies with the field, over that without it, has to equal ε(0)/ε∞ along q. Along x the product is 1.943, and 7.539/3.881 = 1.943. Along y the product is 1.943, and 7.539/3.881 = 1.943. Along z the product is 1.797, and 6.909/3.844 = 1.797.

Over all directions the highest polar vibration reaches 3527 cm⁻¹, against 3524 without the field.

## Error bars

The response was calculated again on the same structure on a mesh of 4×4×4, to see how much rests on the k-points. That run printed:

```
  ε∞ (high-frequency dielectric tensor):
        3.891372    -0.000000     0.000000
        0.000000     3.891372     0.000000
        0.000000     0.000000     3.857266
  Born effective charges Z* (e; rows j = field, columns β = displacement):
    site 0:
         0.25313   -0.00081    0.06354
        -0.00081    0.25313    0.06354
         0.02411    0.02411    0.22808
    site 1:
         0.25313   -0.00081   -0.06354
        -0.00081    0.25313   -0.06354
        -0.02411   -0.02411    0.22808
    site 2:
         0.25313    0.00081    0.06354
         0.00081    0.25313   -0.06354
         0.02411   -0.02411    0.22808
    site 3:
         0.25313   -0.00081   -0.06354
        -0.00081    0.25313   -0.06354
        -0.02411   -0.02411    0.22808
    site 4:
         0.25313    0.00081   -0.06354
         0.00081    0.25313    0.06354
        -0.02411    0.02411    0.22808
    site 5:
         0.25313   -0.00081    0.06354
        -0.00081    0.25313    0.06354
         0.02411    0.02411    0.22808
    site 6:
         0.25313    0.00081    0.06354
         0.00081    0.25313   -0.06354
         0.02411   -0.02411    0.22808
    site 7:
         0.25313    0.00081   -0.06354
         0.00081    0.25313    0.06354
        -0.02411    0.02411    0.22808
    site 8:
        -1.28653   -0.19212    0.00000
        -0.19212   -1.28653    0.00000
         0.00000    0.00000   -0.87921
    site 9:
        -1.28653    0.19212    0.00000
         0.19212   -1.28653    0.00000
         0.00000    0.00000   -0.87921
    site 10:
        -1.28653   -0.19212    0.00000
        -0.19212   -1.28653    0.00000
         0.00000    0.00000   -0.87921
    site 11:
        -1.28653    0.19212    0.00000
         0.19212   -1.28653    0.00000
         0.00000    0.00000   -0.87921
    site 12:
         1.49499   -0.00000    0.00000
        -0.00000    2.30071    0.00000
         0.00000    0.00000    1.81207
    site 13:
         1.49499   -0.00000    0.00000
        -0.00000    2.30071    0.00000
         0.00000    0.00000    1.81207
    site 14:
         2.30071    0.00000    0.00000
         0.00000    1.49499    0.00000
         0.00000    0.00000    1.81207
    site 15:
         2.30071    0.00000    0.00000
         0.00000    1.49499    0.00000
         0.00000    0.00000    1.81207
    site 16:
        -0.97364   -0.00000    0.00000
        -0.00000   -0.97364    0.00000
         0.00000    0.00000   -1.65291
    site 17:
        -1.26153   -0.00000    0.00000
        -0.00000   -1.26153    0.00000
         0.00000    0.00000   -1.12511
    site 18:
        -0.97364   -0.00000    0.00000
        -0.00000   -0.97364    0.00000
         0.00000    0.00000   -1.65291
    site 19:
        -1.26153   -0.00000    0.00000
        -0.00000   -1.26153    0.00000
         0.00000    0.00000   -1.12511
  Z* charge neutrality: 6.269e-5 e pre-enforcement
```

Its mean ε∞ is 3.8800, and its Born charges differ from the first run's by at most 0.002 e.

The mean of ε∞ is 3.87 ± 0.02. Worked out again, it changes by 0.011 with the field's response from the other k-mesh.

The mean static permittivity is 7.33 ± 0.09. Worked out again, it changes by 0.081 with every frequency raised by 0.18%, as the tests moved the first frozen mode, with its noise added in quadrature; by 0.009 with the field's response from the other k-mesh. In quadrature those give 0.081.

The error bars are numerical, and rounded up. They leave out the functional's own error, which is usually the larger, and all effects of temperature.

```
Our DFT code, HSE06 with spin, ε∞ and the Born charges: 20 atoms (I4/mmm at rest), 3×3×3 k-points, 500 eV, 78 s on one NVIDIA H100 GPU
Our DFT code, HSE06 with spin, ε∞ and the Born charges on the finer mesh: 20 atoms (I4/mmm at rest), 4×4×4 k-points, 500 eV, 97 s on one NVIDIA H100 GPU
```

## Limits

The static value is harmonic, at 0 K and fixed cell shape, and leaves out any conduction by ions or electrons.
